# Isotope shifts of the vibrations: V3Sn5ClO12, polymorph F1

The nominal charges in V3Sn5ClO12 are V +5, Sn +2, Cl -1 and O -2.

## Ordering F1-1 (Cm)

It stands for 93% of the polymorph at 300 K. Its modes are its own, so what follows isn't averaged with other orderings.

The modes are from r²SCAN+rVV10 with a Hubbard U of 4.63 eV on V, in our DFT code. The log of the vibrations tells of the spins and the U.

Changing an isotope changes the masses and leaves the force constants alone, so the shifts show which atoms each line belongs to. The dynamical matrix was built again from the force constants that were calculated for the vibrations at Γ, with each of the elements below in turn given another mass, and modes were paired by the overlap of their eigenvectors. A star marks a pair whose squared overlap is under 0.7, where the new mass mixes neighbouring modes and the shift means little. The masses are physical constants.

| Element | Usual mass (amu) | Substituted mass (amu) |
| --- | --- | --- |
| O | 15.999 | 17.999 |
| Cl | 35.450 | 36.966 |
| Sn | 118.710 | 123.905 |

| cm⁻¹ | Symmetry | O's share (%), and shift with ¹⁸O (cm⁻¹) | Cl's share (%), and shift with ³⁷Cl (cm⁻¹) | Sn's share (%), and shift with ¹²⁴Sn (cm⁻¹) |
| --- | --- | --- | --- | --- |
| 54.0 | A′ | 15, -0.51 | 7, -0.08 | 58, -0.67 |
| 58.2 | A″ | 1, -0.05 | 0, 0.00 | 98, -1.21 |
| 69.1 | A″ | 4, -0.17 | 14, -0.26 | 79, -1.18 |
| 70.1 | A″ | 3, -0.12 | 4, -0.06 | 91, -1.36 |
| 75.1 | A″ | 6, -0.29 | 59, -0.88 | 29, -0.44 |
| 75.2 | A′ | 5, -0.25 | 1, -0.02 | 90, -1.45 |
| 81.7 | A″ | 6, -0.30 | 37, -0.65 | 55, -0.99 |
| 82.9 | A′ | 9, -0.47 | 1, -0.01 | 86, -1.52 |
| 87.3 | A′ | 11, -0.61 | 1, -0.02 | 81, -1.50 |
| 88.3 | A″ | 6, -0.35 | 6, -0.11 | 85, -1.60 |
| 89.3 | A′ | 4, -0.21 | 29, -0.62 | 63, -1.28 |
| 93.0 | A″ | 18, -1.04 | 11, -0.20 | 52, -1.04 |
| 95.3 | A′ | 5, -0.30 | 30, -0.57 | 58, -1.15 |
| 98.9 | A″ | 6, -0.39 | 27, -0.58 | 63, -1.34 |
| 99.2 | A′ | 12, -0.73 | 12, -0.25 | 69, -1.48 |
| 103.6 | A″ | 15, -0.97 | 2, -0.04 | 72, -1.60 |
| 106.8 | A″ | 12, -0.78 | 6, -0.14 | 75, -1.71 |
| 107.9 | A′ | 6, -0.45 | 26, -0.56 | 49, -1.14 |
| 109.5 | A″ | 4, -0.29 | 27, -0.55 | 69, -1.53 |
| 111.1 | A′ | 10, -0.74 | 11, -0.30 | 73, -1.75 |
| 115.7 | A′ | 8, -0.60 | 16, -0.42 | 71, -1.74 |
| 116.6 | A″ | 14, -0.99 | 2, -0.05 | 77, -1.93 |
| 118.8 | A′ | 7, -0.61 | 36, -0.88 | 47, -1.14 |
| 126.6 | A′ | 16, -1.28 | 28, -0.67 | 31, -0.88 |
| 128.5 | A″ | 11, -0.90 | 0, 0.00 | 76, -2.10 |
| 130.6 | A′ | 24, -2.03 | 1, -0.02 | 69, -1.94 |
| 131.0 | A″ | 13, -1.05 | 0, 0.00 | 66, -1.89 |
| 133.1 | A′ | 30, -2.47 | 2, -0.04 | 59, -1.70 |
| 135.3 | A″ | 3, -0.23 | 1, -0.02 | 94, -2.71 |
| 136.6 | A′ | 17, -1.43 | 4, -0.09 | 73, -2.14 |
| 140.2 | A′ | 9, -0.69 | 1, -0.04 | 85, -2.51 |
| 141.7 | A″ | 10, -0.84 | 1, -0.03 | 82, -2.49 |
| 143.5 | A′ | 8, -0.64 | 1, -0.02 | 87, -2.63 |
| 146.7 | A″ | 10, -0.94 | 0, -0.01 | 80, -2.52 |
| 151.3 | A″ | 11, -1.01 | 0, -0.02 | 71, -2.27 |
| 155.9 | A″ | 14, -1.32 | 1, -0.02 | 65, -2.14 |
| 156.5 | A′ | 17, -1.74 | 6, -0.21 | 59, -2.01 |
| 159.9 | A″ | 23, -2.39 | 0, -0.01 | 59, -2.06 |
| 161.8 | A″ | 15, -1.47 | 0, -0.01 | 69, -2.35 |
| 163.1 | A′ | 20, -2.17 | 2, -0.05 | 53, -1.84 |
| 165.7 | A′ | 23, -2.24 | 2, -0.07 | 55, -1.96 |
| 167.4 | A′ | 19, -1.88 | 1, -0.03 | 60, -2.15 |
| 170.9 | A″ | 16, -1.80 | 1, -0.04 | 60, -2.20 |
| 172.1 | A′ | 27, -2.80 | 0, -0.02 | 42, -1.53 |
| 179.7 | A″ | 21, -2.33 | 0, -0.02 | 46, -1.75 |
| 180.7 | A′ | 27, -3.05 | 1, -0.04 | 23, -0.91 |
| 183.5 | A′ | 26, -3.03 | 0, -0.02 | 37, -1.44 |
| 186.1 | A′ | 30, -3.51 | 3, -0.11 | 34, -1.34 |
| 186.2 | A″ | 17, -2.09 | 0, -0.01 | 73, -2.90 |
| 200.9 | A″ | 56, -6.89 | 6, -0.32 | 7, -0.27 |
| 202.0 | A′ | 37, -4.96 | 3, -0.13 | 36, -1.54 |
| 208.1 | A′ | 43, -5.80 | 1, -0.06 | 22, -1.03 |
| 210.0 | A′ | 46, -5.17 | 1, -0.06 | 25, -1.10 |
| 210.5 | A″ | 46, -6.25 | 21, -1.20 | 11, -0.48 |
| 215.9 | A″ | 32, -4.32 | 33, -1.85 | 9, -0.38 |
| 216.8 | A′ | 30, -4.59 | 30, -1.92 | 15, -0.71 |
| 220.2 | A′ | 42, -5.38 | 8, -0.48 | 36, -1.72 |
| 222.1 | A″ | 19, -1.91 | 49, -1.67 | 4, -0.19 |
| 223.6 | A′ | 20, -2.80 | 55, -1.93 | 13, -0.52 |
| 230.1 | A′ | 44, -5.54 | 3, -0.15 | 11, -0.55 |
| 234.4 | A″ | 21, -3.21 | 56, -2.72 | 7, -0.36 |
| 237.7 | A′ | 37, -5.19 | 8, -0.42 | 30, -1.66 |
| 242.4 | A′ | 21, -3.57 | 45, -2.42 | 22, -1.05 |
| 252.7 | A′ | 30, -5.93* | 18, -0.93 | 37, -1.97 |
| 254.8 | A′ | 41, -4.80* | 10, -0.35 | 31, -1.68 |
| 262.5 | A′ | 24, -5.02 | 1, -0.05 | 64, -3.81 |
| 263.6 | A″ | 50, -8.71 | 11, -0.56 | 20, -1.13 |
| 266.0 | A″ | 65, -10.50 | 0, 0.00 | 9, -0.48 |
| 266.2 | A′ | 41, -6.12 | 18, -1.36 | 24, -1.28 |
| 268.4 | A′ | 28, -4.29 | 14, -0.55 | 32, -1.70 |
| 269.6 | A″ | 69, -10.99 | 1, -0.05 | 10, -0.57 |
| 271.5 | A″ | 50, -7.13 | 7, -0.35 | 19, -1.05 |
| 277.5 | A′ | 30, -5.75 | 12, -0.64 | 35, -2.02 |
| 277.7 | A″ | 54, -9.54 | 1, -0.06 | 15, -0.85 |
| 283.2 | A′ | 41, -7.27 | 3, -0.16 | 30, -1.74 |
| 287.0 | A″ | 53, -8.88 | 4, -0.23 | 12, -0.74 |
| 290.4 | A′ | 38, -6.46 | 13, -0.75 | 16, -0.98 |
| 291.5 | A″ | 74, -11.20 | 0, 0.00 | 11, -0.63 |
| 293.8 | A′ | 68, -11.43 | 6, -0.30 | 7, -0.39 |
| 298.2 | A′ | 53, -6.17* | 2, -0.08 | 15, -0.90 |
| 300.8 | A′ | 51, -12.19* | 2, -0.09 | 8, -0.48 |
| 305.2 | A″ | 63, -10.82 | 0, 0.00 | 14, -0.87 |
| 306.7 | A′ | 73, -10.83* | 1, -0.07 | 12, -0.77 |
| 309.8 | A′ | 61, -10.72 | 2, -0.11 | 11, -0.68 |
| 318.4 | A′ | 54, -10.21 | 1, -0.05 | 7, -0.47 |
| 321.9 | A″ | 71, -13.05 | 0, -0.01 | 5, -0.36 |
| 329.8 | A′ | 63, -11.84 | 0, 0.00 | 16, -1.11 |
| 334.2 | A′ | 53, -11.33* | 0, -0.02 | 9, -0.58 |
| 334.5 | A″ | 54, -11.83* | 0, -0.02 | 11, -0.79 |
| 334.5 | A′ | 61, -12.78* | 1, -0.05 | 9, -0.58 |
| 338.8 | A″ | 66, -13.21* | 0, -0.02 | 13, -0.94 |
| 344.1 | A′ | 59, -10.49 | 0, -0.03 | 7, -0.53 |
| 347.5 | A″ | 52, -12.15* | 0, 0.00 | 15, -1.11 |
| 350.3 | A′ | 50, -9.68 | 1, -0.05 | 5, -0.36 |
| 351.9 | A″ | 55, -12.46* | 0, -0.01 | 10, -0.79 |
| 355.8 | A″ | 67, -10.91* | 0, -0.01 | 5, -0.36 |
| 361.5 | A′ | 46, -10.94 | 0, -0.02 | 11, -0.82 |
| 367.2 | A″ | 66, -15.47 | 0, -0.01 | 6, -0.44 |
| 368.2 | A′ | 57, -11.19 | 0, -0.01 | 14, -1.05 |
| 372.6 | A″ | 63, -13.12 | 0, -0.01 | 15, -1.16 |
| 373.3 | A′ | 62, -12.83 | 1, -0.04 | 8, -0.59 |
| 379.5 | A″ | 63, -12.21 | 0, -0.01 | 7, -0.53 |
| 382.4 | A′ | 77, -17.30 | 0, -0.02 | 6, -0.53 |
| 383.4 | A′ | 66, -14.26 | 0, 0.00 | 6, -0.43 |
| 388.6 | A″ | 57, -11.94 | 0, -0.02 | 11, -0.89 |
| 389.9 | A′ | 78, -16.16 | 1, -0.06 | 7, -0.60 |
| 401.9 | A′ | 75, -16.74 | 0, -0.02 | 4, -0.30 |
| 402.3 | A″ | 71, -17.72* | 0, -0.03 | 7, -0.60 |
| 405.7 | A′ | 73, -16.84 | 0, 0.00 | 9, -0.76 |
| 406.3 | A″ | 86, -18.92 | 0, -0.03 | 4, -0.37 |
| 411.1 | A′ | 79, -18.97 | 1, -0.09 | 4, -0.35 |
| 411.5 | A″ | 83, -17.81 | 0, 0.00 | 1, -0.12 |
| 414.9 | A′ | 86, -19.56 | 1, -0.10 | 4, -0.36 |
| 419.1 | A′ | 75, -17.83 | 0, -0.02 | 6, -0.49 |
| 421.0 | A″ | 81, -20.09 | 0, -0.04 | 3, -0.28 |
| 428.2 | A′ | 84, -20.12 | 2, -0.13 | 5, -0.48 |
| 429.0 | A″ | 85, -20.47 | 0, -0.01 | 3, -0.26 |
| 434.3 | A″ | 93, -22.98 | 0, 0.00 | 2, -0.14 |
| 436.0 | A″ | 89, -21.86 | 0, -0.01 | 3, -0.28 |
| 439.7 | A″ | 87, -21.34 | 0, -0.01 | 2, -0.19 |
| 443.4 | A′ | 87, -21.87 | 0, -0.03 | 2, -0.14 |
| 445.3 | A″ | 91, -22.89 | 0, -0.01 | 2, -0.18 |
| 446.3 | A′ | 89, -22.26 | 0, -0.01 | 1, -0.07 |
| 450.2 | A′ | 85, -21.74 | 0, -0.01 | 2, -0.16 |
| 452.3 | A′ | 88, -22.56 | 1, -0.06 | 3, -0.24 |
| 455.7 | A″ | 87, -22.37 | 0, 0.00 | 4, -0.34 |
| 459.3 | A′ | 83, -21.70 | 0, -0.01 | 8, -0.79 |
| 461.9 | A′ | 82, -21.25 | 0, -0.02 | 4, -0.34 |
| 462.2 | A″ | 91, -24.06 | 0, 0.00 | 3, -0.32 |
| 464.7 | A″ | 88, -23.54 | 0, -0.01 | 1, -0.09 |
| 467.7 | A″ | 89, -23.48 | 0, 0.00 | 2, -0.21 |
| 471.7 | A′ | 90, -23.78 | 0, -0.01 | 3, -0.32 |
| 473.8 | A″ | 90, -23.77 | 0, 0.00 | 3, -0.30 |
| 478.8 | A′ | 85, -22.77 | 0, -0.04 | 2, -0.20 |
| 482.2 | A″ | 93, -25.57 | 0, -0.01 | 1, -0.12 |
| 483.7 | A′ | 93, -25.46 | 0, 0.00 | 2, -0.16 |
| 489.5 | A″ | 93, -26.04 | 0, -0.01 | 2, -0.18 |
| 493.0 | A′ | 92, -25.87 | 0, -0.01 | 2, -0.25 |
| 495.4 | A″ | 89, -24.83 | 0, -0.04 | 3, -0.30 |
| 500.8 | A′ | 88, -24.93 | 0, -0.01 | 3, -0.29 |
| 501.7 | A″ | 89, -25.42 | 0, -0.02 | 3, -0.36 |
| 504.5 | A′ | 91, -26.07 | 0, -0.03 | 3, -0.28 |
| 517.2 | A″ | 88, -25.71 | 0, -0.01 | 3, -0.29 |
| 517.3 | A′ | 92, -27.02 | 0, -0.01 | 1, -0.16 |
| 520.9 | A″ | 91, -26.76 | 0, 0.00 | 4, -0.41 |
| 521.9 | A′ | 94, -27.99 | 0, -0.01 | 3, -0.36 |
| 523.3 | A′ | 95, -28.36 | 0, -0.01 | 2, -0.22 |
| 527.5 | A′ | 96, -28.97 | 0, -0.01 | 2, -0.22 |
| 528.5 | A″ | 92, -27.75 | 0, 0.00 | 3, -0.28 |
| 529.4 | A′ | 96, -29.02 | 0, 0.00 | 1, -0.16 |
| 534.1 | A″ | 93, -28.27 | 0, 0.00 | 5, -0.55 |
| 541.5 | A′ | 93, -28.55 | 0, 0.00 | 4, -0.46 |
| 543.1 | A′ | 94, -29.04 | 0, -0.01 | 2, -0.22 |
| 545.7 | A″ | 94, -29.15 | 0, -0.01 | 3, -0.35 |
| 548.1 | A″ | 96, -30.01 | 0, 0.00 | 3, -0.32 |
| 554.5 | A″ | 96, -30.45 | 0, 0.00 | 3, -0.35 |
| 555.2 | A′ | 91, -28.67 | 0, -0.01 | 3, -0.38 |
| 559.6 | A′ | 93, -29.43 | 0, -0.01 | 3, -0.30 |
| 561.5 | A″ | 93, -29.77 | 0, 0.00 | 4, -0.47 |
| 570.7 | A″ | 92, -29.93 | 0, -0.01 | 4, -0.44 |
| 574.6 | A′ | 93, -30.48 | 0, 0.00 | 4, -0.51 |
| 579.3 | A′ | 88, -28.93 | 0, -0.03 | 4, -0.44 |
| 579.3 | A″ | 92, -30.26 | 0, -0.01 | 4, -0.45 |
| 588.1 | A′ | 95, -31.74 | 0, -0.03 | 2, -0.21 |
| 589.5 | A″ | 91, -30.53 | 0, -0.04 | 3, -0.43 |
| 589.6 | A′ | 90, -30.27 | 0, -0.05 | 3, -0.39 |
| 597.9 | A′ | 93, -31.74 | 0, -0.02 | 3, -0.39 |
| 611.3 | A″ | 91, -31.42 | 0, 0.00 | 3, -0.41 |
| 619.4 | A′ | 91, -32.06 | 0, -0.03 | 3, -0.39 |
| 625.2 | A″ | 96, -34.15 | 0, -0.01 | 3, -0.38 |
| 631.6 | A′ | 95, -34.38 | 0, -0.01 | 3, -0.43 |
| 638.6 | A′ | 94, -34.22 | 1, -0.07 | 2, -0.28 |
| 649.8 | A′ | 94, -34.95 | 0, -0.04 | 2, -0.30 |
| 650.1 | A″ | 95, -35.32 | 0, -0.02 | 3, -0.41 |
| 658.6 | A′ | 91, -33.96 | 0, -0.03 | 2, -0.25 |
| 667.1 | A″ | 94, -35.84 | 0, -0.02 | 4, -0.59 |
| 682.6 | A″ | 95, -36.93 | 0, 0.00 | 3, -0.38 |
| 685.7 | A′ | 94, -36.69 | 0, -0.01 | 2, -0.31 |
| 692.1 | A′ | 96, -37.77 | 0, 0.00 | 2, -0.35 |
| 693.1 | A″ | 96, -37.93 | 0, 0.00 | 1, -0.20 |
| 701.9 | A″ | 96, -38.43 | 0, 0.00 | 2, -0.35 |
| 702.8 | A′ | 95, -38.27 | 0, 0.00 | 4, -0.54 |
| 720.6 | A′ | 94, -38.46 | 0, 0.00 | 2, -0.26 |
| 721.1 | A′ | 92, -37.88 | 0, 0.00 | 3, -0.49 |
| 749.0 | A′ | 95, -40.58 | 0, 0.00 | 2, -0.26 |
| 781.0 | A′ | 89, -39.34 | 0, 0.00 | 1, -0.17 |

For a small change of mass, or a mode that the element dominates, and unless the mode mixes with a near one of its own symmetry, a shift is close to ω[√(1 − s(1 − m/m′)) − 1], where m and m′ are the two masses and s is the element's share of the kinetic energy. That is exact for a diatomic molecule, and for any mode to first order in the change of mass. For the mode at 749 cm⁻¹ (A′) with ¹⁸O that is 749.0 × [√(1 − 0.950 × 0.1111) − 1] = -40.64 cm⁻¹, against -40.58 from the whole matrix. The shifts are harmonic, and leave out the change of volume and the disorder of a mixture of isotopes.

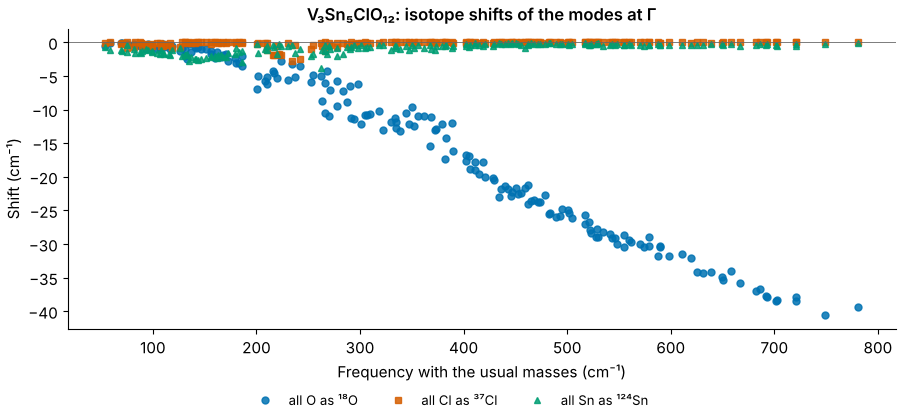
How far each real mode at Γ of ordering F1-1 (Cm) moves when all atoms of one element are given another isotope's mass.
